# Isotope shifts of the vibrations: Ta5Sb4As5Se8N18, polymorph F1

The nominal charges in Ta5Sb4As5Se8N18 are Ta +5, Sb +5, As +5, Se -2 and N -3.

The state of this polymorph that was run is F1-1.

The modes are from r²SCAN+rVV10, in our DFT code. The log of the vibrations tells of the occupations. The modes at 15 cm⁻¹ (A), 16 cm⁻¹ (A), 21 cm⁻¹ (A) and 22 cm⁻¹ (A) can't be told from zero, as the noise in the force constants is worth up to 24 cm⁻¹ there. Such modes are left out below.

Changing an isotope changes the masses and leaves the force constants alone, so the shifts show which atoms each line belongs to. The dynamical matrix was built again from the force constants that were calculated for the vibrations at Γ, with each of the elements below in turn given another mass, and modes were paired by the overlap of their eigenvectors. A star marks a pair whose squared overlap is under 0.7, where the new mass mixes neighbouring modes and the shift means little. The masses are physical constants.

| Element | Usual mass (amu) | Substituted mass (amu) |
| --- | --- | --- |
| N | 14.007 | 15.000 |
| Se | 78.971 | 81.917 |
| Sb | 121.760 | 122.904 |

| cm⁻¹ | Symmetry | N's share (%), and shift with ¹⁵N (cm⁻¹) | Se's share (%), and shift with ⁸²Se (cm⁻¹) | Sb's share (%), and shift with ¹²³Sb (cm⁻¹) |
| --- | --- | --- | --- | --- |
| 19.2 | A | 40, -0.32 | 11, -0.04 | 20, -0.02 |
| 29.0 | A | 30, -0.36 | 31, -0.17 | 28, -0.04 |
| 30.7 | A | 57, -0.53 | 8, -0.05 | 13, -0.02 |
| 33.2 | A | 13, -0.22 | 27, -0.16 | 41, -0.06 |
| 34.1 | A | 83, -0.92 | 3, -0.02 | 6, -0.01 |
| 36.9 | A | 82, -1.03 | 5, -0.03 | 7, -0.01 |
| 37.9 | A | 70, -1.05 | 2, -0.02 | 17, -0.03 |
| 38.6 | A | 58, -0.75 | 10, -0.08 | 16, -0.03 |
| 39.0 | A | 44, -0.49 | 12, -0.08 | 26, -0.05 |
| 41.0 | A | 67, -0.88 | 13, -0.09 | 5, -0.01 |
| 43.8 | A | 80, -1.12 | 4, -0.03 | 9, -0.02 |
| 43.9 | A | 93, -1.39 | 2, -0.01 | 3, -0.01 |
| 48.1 | A | 86, -1.45 | 5, -0.05 | 5, -0.01 |
| 48.6 | A | 54, -1.00 | 11, -0.10 | 15, -0.03 |
| 50.2 | A | 85, -1.49 | 4, -0.04 | 7, -0.02 |
| 51.5 | A | 36, -0.67 | 15, -0.14 | 34, -0.08 |
| 52.2 | A | 53, -0.83 | 12, -0.11 | 15, -0.04 |
| 55.0 | A | 34, -0.67 | 24, -0.24 | 17, -0.04 |
| 55.9 | A | 10, -0.27 | 23, -0.24 | 52, -0.13 |
| 57.5 | A | 72, -1.48* | 9, -0.05* | 12, -0.03 |
| 57.6 | A | 51, -1.19* | 17, -0.26* | 11, -0.03 |
| 58.9 | A | 54, -0.87* | 14, -0.13 | 15, -0.04 |
| 59.6 | A | 46, -0.99* | 12, -0.13 | 9, -0.02 |
| 60.9 | A | 81, -1.46 | 3, -0.04 | 3, -0.01 |
| 63.8 | A | 64, -1.40 | 9, -0.10 | 14, -0.04 |
| 65.1 | A | 13, -0.05 | 4, -0.06 | 32, -0.10 |
| 65.4 | A | 55, -1.43 | 3, -0.04 | 17, -0.05 |
| 66.6 | A | 22, -0.52* | 11, -0.13 | 13, -0.04 |
| 67.3 | A | 13, -0.67* | 3, -0.04 | 45, -0.14 |
| 68.9 | A | 81, -1.30* | 3, -0.04 | 9, -0.03 |
| 72.2 | A | 92, -2.27 | 3, -0.04 | 1, 0.00 |
| 74.8 | A | 88, -2.29 | 4, -0.06 | 4, -0.01 |
| 75.1 | A | 97, -2.45 | 1, -0.01 | 1, 0.00 |
| 78.1 | A | 26, -0.77 | 28, -0.40 | 14, -0.05 |
| 80.1 | A | 94, -2.45 | 1, -0.02 | 2, -0.01 |
| 81.7 | A | 94, -2.56 | 2, -0.03 | 2, -0.01 |
| 84.2 | A | 81, -2.64 | 6, 0.06* | 1, 0.00 |
| 84.5 | A | 18, 0.08* | 27, -0.58* | 4, -0.01 |
| 86.8 | A | 92, -3.00* | 3, -0.05 | 1, 0.00 |
| 87.6 | A | 6, -0.17 | 34, -0.54 | 13, -0.05 |
| 89.0 | A | 14, -1.04* | 34, -0.58 | 7, -0.03 |
| 91.3 | A | 40, -1.92* | 34, -0.67 | 1, -0.01 |
| 91.8 | A | 64, -1.68* | 14, -0.14 | 2, -0.01 |
| 93.3 | A | 80, -1.72* | 8, -0.10 | 3, -0.01 |
| 93.9 | A | 48, -1.99* | 9, -0.17 | 22, -0.10 |
| 95.9 | A | 56, -1.63* | 9, -0.16 | 13, -0.06 |
| 96.8 | A | 93, -3.21 | 2, -0.04 | 3, -0.01 |
| 97.5 | A | 43, -1.80* | 13, -0.24 | 16, -0.07 |
| 98.7 | A | 61, -0.81* | 9, -0.15 | 16, -0.07 |
| 104.0 | A | 5, -0.09 | 74, -1.42 | 14, -0.07 |
| 104.8 | A | 97, -3.52 | 2, -0.02 | 0, 0.00 |
| 108.7 | A | 24, -0.22* | 29, -0.67 | 6, -0.03 |
| 109.2 | A | 76, -3.67* | 9, -0.12 | 2, -0.01 |
| 112.0 | A | 37, -2.66* | 16, -0.21* | 9, -0.05 |
| 112.7 | A | 2, -0.09* | 56, -1.30* | 4, -0.02 |
| 113.5 | A | 62, -0.89* | 10, -0.16 | 5, -0.03 |
| 116.0 | A | 2, -0.06 | 34, -0.71 | 1, 0.00 |
| 120.0 | A | 99, -3.98 | 1, -0.02 | 0, 0.00 |
| 130.2 | A | 1, -0.03 | 62, -1.50 | 6, -0.04 |
| 132.1 | A | 2, -0.11 | 56, -1.38 | 6, -0.04 |
| 132.8 | A | 0, -0.02 | 64, -1.48 | 15, -0.09 |
| 134.4 | A | 0, -0.01 | 41, -0.96 | 0, 0.00 |
| 135.2 | A | 1, -0.04 | 27, -0.73 | 37, -0.23 |
| 139.6 | A | 0, -0.02 | 39, -1.04 | 25, -0.16 |
| 141.0 | A | 1, -0.04 | 33, -0.88 | 16, -0.10 |
| 142.1 | A | 0, -0.01 | 53, -1.29 | 10, -0.06 |
| 146.1 | A | 1, -0.06 | 45, -1.19 | 17, -0.12 |
| 156.0 | A | 0, -0.02 | 54, -1.58 | 18, -0.14 |
| 158.5 | A | 1, -0.04 | 52, -1.51* | 0, 0.00 |
| 158.9 | A | 0, -0.02 | 55, -1.78* | 28, -0.21 |
| 160.3 | A | 1, -0.07 | 64, -1.62 | 5, -0.03 |
| 163.7 | A | 1, -0.04 | 56, -1.68 | 9, -0.07 |
| 170.2 | A | 0, -0.01 | 39, -1.17 | 52, -0.41 |
| 172.1 | A | 1, -0.03 | 44, -1.52 | 17, -0.13 |
| 174.0 | A | 0, -0.02 | 64, -1.85 | 10, -0.08 |
| 176.9 | A | 0, -0.01 | 73, -2.31 | 0, 0.00 |
| 191.0 | A | 0, -0.02 | 39, -1.32 | 6, -0.05 |
| 195.3 | A | 0, -0.02 | 13, -0.59 | 27, -0.25 |
| 197.3 | A | 2, -0.16 | 52, -1.74 | 2, -0.02 |
| 203.4 | A | 0, 0.00 | 61, -2.25 | 38, -0.36 |
| 207.7 | A | 0, -0.01 | 25, -1.06 | 13, -0.14 |
| 209.5 | A | 0, -0.02 | 27, -1.10 | 13, -0.12 |
| 212.2 | A | 1, -0.05 | 56, -1.93 | 3, -0.03 |
| 223.6 | A | 0, -0.01 | 48, -1.90 | 2, -0.02 |
| 229.0 | A | 0, 0.00 | 1, -0.02 | 0, 0.00 |
| 231.4 | A | 1, -0.06 | 60, -2.53 | 3, -0.03 |
| 235.8 | A | 0, -0.03 | 40, -1.68 | 2, -0.02 |
| 238.4 | A | 0, 0.00 | 0, -0.01 | 0, 0.00 |
| 241.3 | A | 0, -0.01 | 74, -3.22 | 1, -0.01 |
| 253.2 | A | 0, -0.04 | 18, -1.14 | 5, -0.06 |
| 254.1 | A | 0, -0.04 | 32, -1.27 | 2, -0.03 |
| 261.1 | A | 0, -0.01 | 48, -2.11 | 34, -0.41 |
| 268.4 | A | 0, 0.00 | 0, -0.02 | 1, -0.01 |
| 277.1 | A | 0, 0.00 | 0, -0.02 | 1, -0.01 |
| 406.6 | A | 90, -12.33 | 1, -0.11 | 0, 0.00 |
| 442.2 | A | 97, -14.39 | 0, -0.01 | 0, 0.00 |
| 468.9 | A | 97, -15.24 | 1, -0.10 | 0, 0.00 |
| 498.8 | A | 97, -16.29 | 1, -0.09 | 0, 0.00 |
| 531.2 | A | 96, -17.13 | 0, -0.02 | 0, 0.00 |
| 555.3 | A | 96, -17.94 | 0, -0.03 | 0, 0.00 |
| 596.0 | A | 94, -18.83 | 0, -0.05 | 0, 0.00 |
| 672.2 | A | 98, -22.20 | 0, -0.01 | 0, 0.00 |
| 705.6 | A | 98, -23.25 | 0, -0.03 | 0, 0.00 |
| 729.6 | A | 98, -24.19 | 0, -0.02 | 0, 0.00 |
| 755.5 | A | 97, -24.75 | 0, -0.03 | 0, 0.00 |
| 790.4 | A | 99, -26.27 | 0, 0.00 | 0, 0.00 |
| 2398.6 | A | 100, -80.76 | 0, 0.00 | 0, 0.00 |
| 2399.5 | A | 100, -80.79 | 0, 0.00 | 0, 0.00 |
| 2401.6 | A | 100, -80.86 | 0, 0.00 | 0, 0.00 |
| 2404.1 | A | 100, -80.95 | 0, 0.00 | 0, 0.00 |
| 2404.5 | A | 100, -80.96 | 0, 0.00 | 0, 0.00 |
| 2406.1 | A | 100, -81.01 | 0, 0.00 | 0, 0.00 |
| 2407.1 | A | 100, -81.05 | 0, 0.00 | 0, 0.00 |

For a small change of mass, or a mode that the element dominates, and unless the mode mixes with a near one of its own symmetry, a shift is close to ω[√(1 − s(1 − m/m′)) − 1], where m and m′ are the two masses and s is the element's share of the kinetic energy. That is exact for a diatomic molecule, and for any mode to first order in the change of mass. For the mode at 2407 cm⁻¹ (A) with ¹⁵N that is 2407.1 × [√(1 − 1.000 × 0.0662) − 1] = -81.05 cm⁻¹, against -81.05 from the whole matrix. The shifts are harmonic, and leave out the change of volume and the disorder of a mixture of isotopes.

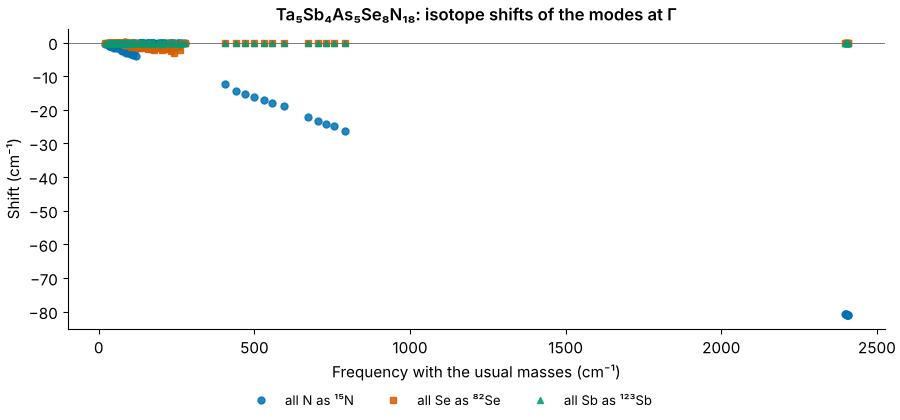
How far each real mode at Γ of polymorph F1 of Ta5Sb4As5Se8N18 moves when all atoms of one element are given another isotope's mass.
